# Powder patterns and thermal motion: SrCuHg3Au2I12, polymorph S514

DFT here is VASP in r²SCAN+rVV10.

The nominal charges in SrCuHg3Au2I12 are Sr +2, Cu +2, Hg +2, Au +1 and I -1.

The phonons here are calculated in the learned interatomic potential that was used for the structure search.

A powder pattern is how a laboratory would recognise the phase. The lines' places follow from the cell by Bragg's law, λ = 2d sin θ, and their strengths from the structure factor F = Σ f·exp(−2π² g·U·g)·exp(2πi g·r), summed over the atoms. Here g is the reciprocal vector of length 1/d, r an atom's place, U its tensor of mean square displacements, and f its scattering strength. For X-rays f starts at the atomic number and falls with sin θ/λ, and for neutrons it's a fixed length, which doesn't grow with the atomic number. Both come from standard tables for neutral, natural atoms. The wavelength is set to λ = 1.5406 Å (copper Kα₁) throughout.

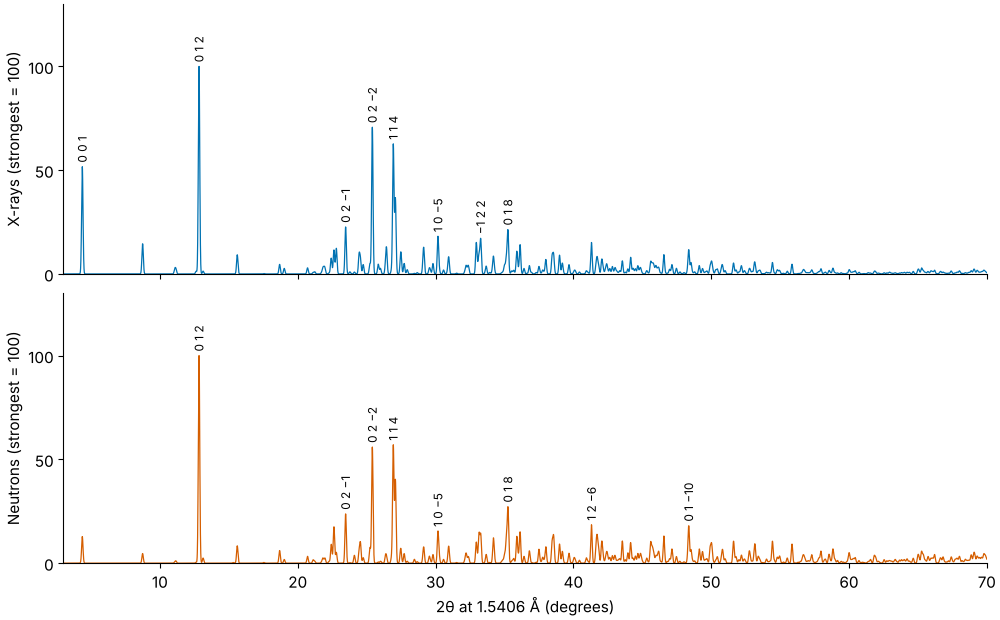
The calculated powder pattern of S514, for X-rays (top) and neutrons (bottom). Lines are given a full width of 0.12°, and some strong peaks are labelled, in the conventional cell of S514, by the reflection that adds the most at their top.

## Polymorph S514

DFT's static cell, in P1, has a = 4.354, b = 8.237 and c = 20.542 Å, with α = 79.7°, β = 88.9° and γ = 79.8°. No thermal expansion could be calculated for it, so that cell is used, and a warm sample's lines would shift.

### Thermal motion

An atom of mass m has U = Σ E·e·e*/(m·ω²), averaged over the mesh's wave vectors and summed over the branches, where E is a mode's energy with its zero-point part and e the atom's part of its eigenvector. These come from the learned potential's harmonic phonons, on a mesh of 20×10×4. A finite mesh misses a little of the longest waves' motion. At 300 K the distinct sites have the following, in Å², with B = 8π²U for the mean.

| Element and Wyckoff letter | x | y | z | Least U | Middle | Greatest | Mean U | B |
| --- | --- | --- | --- | --- | --- | --- | --- | --- |
| Cu a | 0.3740 | 0.6470 | 0.8476 | 0.0263 | 0.0388 | 0.0595 | 0.0415 | 3.28 |
| Sr a | 0.8979 | 0.5301 | 0.0034 | 0.0210 | 0.0305 | 0.0429 | 0.0315 | 2.49 |
| I a | 0.9950 | 0.8354 | 0.4496 | 0.0289 | 0.0348 | 0.0414 | 0.0350 | 2.77 |
| I a | 0.3420 | 0.0129 | 0.5926 | 0.0220 | 0.0413 | 0.0526 | 0.0387 | 3.05 |
| I a | 0.3087 | 0.8368 | 0.9356 | 0.0269 | 0.0379 | 0.0570 | 0.0406 | 3.20 |
| I a | 0.2626 | 0.2000 | 0.2895 | 0.0251 | 0.0492 | 0.0604 | 0.0449 | 3.55 |
| I a | 0.0270 | 0.1074 | 0.0889 | 0.0257 | 0.0377 | 0.0443 | 0.0359 | 2.83 |
| I a | 0.4624 | 0.3443 | 0.9170 | 0.0252 | 0.0275 | 0.0337 | 0.0288 | 2.27 |
| I a | 0.8143 | 0.7286 | 0.2591 | 0.0299 | 0.0355 | 0.0669 | 0.0441 | 3.48 |
| I a | 0.0318 | 0.1806 | 0.7673 | 0.0219 | 0.0277 | 0.0402 | 0.0299 | 2.36 |
| I a | 0.7424 | 0.3563 | 0.4327 | 0.0276 | 0.0292 | 0.0486 | 0.0351 | 2.77 |
| I a | 0.4673 | 0.4922 | 0.6170 | 0.0272 | 0.0295 | 0.0453 | 0.0340 | 2.69 |
| I a | 0.3798 | 0.5567 | 0.1192 | 0.0277 | 0.0304 | 0.0565 | 0.0382 | 3.02 |
| I a | 0.8953 | 0.6498 | 0.7689 | 0.0185 | 0.0272 | 0.0331 | 0.0263 | 2.07 |
| Au a | 0.7558 | 0.0985 | 0.6657 | 0.0228 | 0.0519 | 0.1074 | 0.0607 | 4.79 |
| Au a | 0.4868 | 0.9226 | 0.7728 | 0.0195 | 0.0245 | 0.0941 | 0.0460 | 3.64 |
| Hg a | 0.3777 | 0.7940 | 0.3480 | 0.0304 | 0.0715 | 0.0766 | 0.0595 | 4.70 |
| Hg a | 0.6296 | 0.1848 | 0.1845 | 0.0247 | 0.0785 | 0.0845 | 0.0626 | 4.94 |
| Hg a | 0.1168 | 0.4401 | 0.5185 | 0.0270 | 0.0640 | 0.0860 | 0.0590 | 4.66 |

| T (K) | Mean U of Cu | Mean U of Sr | Mean U of I | Mean U of Au | Mean U of Hg |
| --- | --- | --- | --- | --- | --- |
| 0 | 0.0036 | 0.0027 | 0.0026 | 0.0024 | 0.0029 |
| 100 | 0.0144 | 0.0109 | 0.0123 | 0.0180 | 0.0203 |
| 200 | 0.0279 | 0.0211 | 0.0241 | 0.0356 | 0.0403 |
| 300 | 0.0415 | 0.0315 | 0.0360 | 0.0534 | 0.0603 |
| 400 | 0.0553 | 0.0419 | 0.0479 | 0.0711 | 0.0804 |
| 600 | 0.0828 | 0.0627 | 0.0718 | 0.1067 | 0.1206 |
| 900 | 0.1241 | 0.0940 | 0.1076 | 0.1600 | 0.1808 |

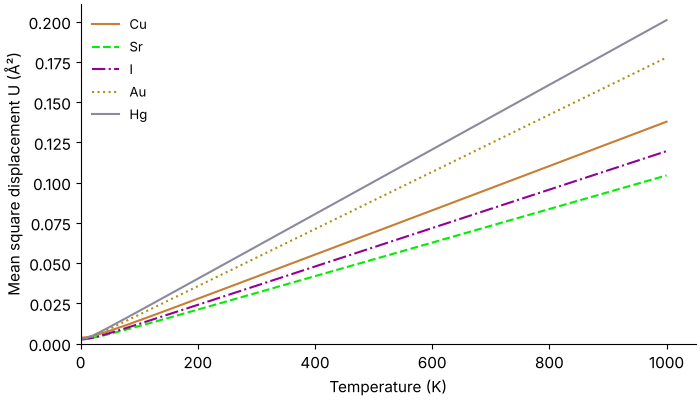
The harmonic mean square displacement along one direction in S514, averaged over directions and over each element's atoms. What remains at 0 K is zero-point motion.

### The strongest X-ray line, worked through

For 0 1 2, d = 6.8894 Å, so 2θ = 12.84° and sin θ/λ = 0.0726 per Å. Each element's sum is over its atoms in the calculated cell of 19, and holds their phases and thermal factors.

| Element | f (electrons) | Sum, real part | Imaginary part |
| --- | --- | --- | --- |
| Cu | 27.92 | −0.534 | 0.817 |
| Sr | 35.79 | −0.957 | −0.225 |
| I | 50.81 | 0.842 | −0.136 |
| Au | 76.87 | −1.832 | 0.607 |
| Hg | 77.80 | −2.851 | −0.122 |

Adding f times each sum gives |F| = 371.7 electrons. The line's strength is |F|² times the number of equivalent reflections, 2, times the Lorentz and polarisation factor (1 + cos²2θ)/(sin²θ·cos θ) = 157.0. Neutrons have the same form without the factor 1 + cos²2θ.

### Lines

From 2θ = 3.1° to 70°, 251 distinct reflections reach 1% of the strongest for X-rays or for neutrons. These are the 150 strongest. Reflections that overlap are listed apart.

| h k l | d (Å) | 2θ (°) | Equivalents | X-ray F (electrons) | X-ray strength (strongest = 100) | Neutron F (fm) | Neutron strength (strongest = 100) |
| --- | --- | --- | --- | --- | --- | --- | --- |
| 0 0 1 | 20.2067 | 4.37 | 2 | 90.3 | 51.7 | 7.0 | 12.8 |
| 0 0 2 | 10.1034 | 8.75 | 2 | 96.2 | 14.6 | 8.4 | 4.6 |
| 0 1 0 | 7.9771 | 11.08 | 2 | 47.6 | 2.2 | 3.5 | 0.5 |
| 0 1 1 | 7.9199 | 11.16 | 2 | 46.4 | 2.1 | 4.8 | 1.0 |
| 0 1 2 | 6.8894 | 12.84 | 2 | 371.7 | 100.0 | 57.0 | 100.0 |
| 0 0 3 | 6.7356 | 13.13 | 2 | 44.4 | 1.4 | 9.1 | 2.4 |
| 0 1 3 | 5.6711 | 15.61 | 2 | 137.8 | 9.2 | 20.0 | 8.4 |
| 0 1 −3 | 4.7447 | 18.69 | 2 | 117.2 | 4.6 | 20.3 | 6.1 |
| 0 1 4 | 4.6618 | 19.02 | 2 | 90.8 | 2.7 | 11.1 | 1.8 |
| 1 0 0 | 4.2850 | 20.71 | 2 | 104.0 | 2.9 | 16.5 | 3.3 |
| 1 1 1 | 4.0683 | 21.83 | 2 | 102.8 | 2.6 | 14.7 | 2.3 |
| 0 2 1 | 4.0533 | 21.91 | 2 | 92.1 | 2.1 | 5.2 | 0.3 |
| 0 0 5 | 4.0413 | 21.98 | 2 | 96.1 | 2.2 | 14.7 | 2.3 |
| 1 0 −2 | 3.9637 | 22.41 | 2 | 102.1 | 2.4 | 8.5 | 0.7 |
| 0 1 −4 | 3.9595 | 22.44 | 2 | 120.3 | 3.3 | 28.4 | 8.3 |
| 1 0 2 | 3.9263 | 22.63 | 2 | 225.5 | 11.5 | 41.5 | 17.5 |
| 1 1 2 | 3.8969 | 22.80 | 2 | 229.7 | 11.7 | 21.6 | 4.6 |
| 0 2 −1 | 3.7864 | 23.48 | 2 | 328.8 | 22.6 | 50.1 | 23.7 |
| 1 1 −2 | 3.6881 | 24.11 | 2 | 68.0 | 0.9 | 20.5 | 3.8 |
| 1 0 −3 | 3.6372 | 24.45 | 2 | 217.1 | 9.1 | 24.7 | 5.3 |
| 1 1 3 | 3.6231 | 24.55 | 2 | 188.2 | 6.8 | 32.8 | 9.3 |
| 1 0 3 | 3.5940 | 24.75 | 2 | 155.2 | 4.5 | 17.6 | 2.6 |
| −1 1 1 | 3.5269 | 25.23 | 2 | 122.9 | 2.7 | 17.3 | 2.5 |
| 1 −1 0 | 3.5252 | 25.24 | 2 | 110.6 | 2.2 | 24.7 | 5.0 |
| 0 2 −2 | 3.5020 | 25.41 | 2 | 631.5 | 70.7 | 83.1 | 55.9 |
| 0 2 4 | 3.4447 | 25.84 | 2 | 165.6 | 4.7 | 8.5 | 0.6 |
| 1 1 −3 | 3.3771 | 26.37 | 2 | 147.3 | 3.6 | 20.5 | 3.2 |
| 0 0 6 | 3.3678 | 26.44 | 2 | 250.8 | 10.3 | 16.4 | 2.0 |
| 0 1 6 | 3.3231 | 26.81 | 2 | 101.5 | 1.6 | 18.1 | 2.4 |
| 1 1 4 | 3.3076 | 26.93 | 2 | 629.8 | 62.2 | 88.3 | 56.5 |
| 1 0 −4 | 3.2892 | 27.09 | 2 | 482.3 | 36.0 | 74.5 | 39.8 |
| 1 2 1 | 3.2435 | 27.48 | 2 | 211.9 | 6.7 | 24.4 | 4.2 |
| 1 −1 2 | 3.2390 | 27.52 | 2 | 132.0 | 2.6 | 12.5 | 1.1 |
| 1 2 0 | 3.2151 | 27.72 | 2 | 185.1 | 5.1 | 25.9 | 4.6 |
| 1 2 3 | 3.0661 | 29.10 | 2 | 196.0 | 5.1 | 21.2 | 2.8 |
| 1 1 −4 | 3.0608 | 29.15 | 2 | 265.4 | 9.3 | 30.8 | 5.9 |
| −1 1 4 | 3.0213 | 29.54 | 2 | 133.9 | 2.3 | 22.2 | 3.0 |
| 1 1 5 | 2.9943 | 29.81 | 2 | 199.3 | 5.0 | 26.3 | 4.1 |
| 1 0 −5 | 2.9596 | 30.17 | 2 | 378.5 | 17.6 | 50.2 | 14.7 |
| 1 2 −2 | 2.9512 | 30.26 | 2 | 133.2 | 2.2 | 23.4 | 3.2 |
| 0 2 −4 | 2.8890 | 30.93 | 2 | 135.9 | 2.2 | 22.5 | 2.8 |
| 0 0 7 | 2.8867 | 30.95 | 2 | 186.9 | 4.1 | 22.3 | 2.8 |
| 0 1 7 | 2.8847 | 30.98 | 2 | 140.4 | 2.3 | 23.7 | 3.1 |
| 1 −1 4 | 2.7761 | 32.22 | 2 | 188.4 | 3.8 | 29.6 | 4.5 |
| 1 1 −5 | 2.7661 | 32.34 | 2 | 157.3 | 2.6 | 17.7 | 1.6 |
| 1 2 −3 | 2.7608 | 32.40 | 2 | 151.0 | 2.4 | 20.8 | 2.2 |
| −1 2 1 | 2.7156 | 32.96 | 2 | 383.6 | 15.0 | 45.0 | 10.0 |
| 1 1 6 | 2.7061 | 33.08 | 2 | 172.2 | 3.0 | 19.1 | 1.8 |
| 0 3 1 | 2.6996 | 33.16 | 2 | 275.0 | 7.6 | 48.4 | 11.5 |
| 1 2 5 | 2.6990 | 33.17 | 2 | 67.7 | 0.5 | 20.2 | 2.0 |
| 1 −2 0 | 2.6929 | 33.24 | 2 | 152.7 | 2.3 | 10.6 | 0.5 |
| −1 2 2 | 2.6899 | 33.28 | 2 | 380.9 | 14.5 | 51.5 | 12.9 |
| 0 3 0 | 2.6590 | 33.68 | 2 | 192.6 | 3.6 | 29.4 | 4.1 |
| −1 2 3 | 2.6198 | 34.20 | 2 | 285.3 | 7.6 | 49.7 | 11.4 |
| 1 2 −4 | 2.5609 | 35.01 | 2 | 209.8 | 3.9 | 28.9 | 3.7 |
| −1 1 6 | 2.5525 | 35.13 | 2 | 269.1 | 6.4 | 46.7 | 9.6 |
| 1 −1 5 | 2.5455 | 35.23 | 2 | 350.8 | 10.8 | 53.0 | 12.3 |
| 0 1 8 | 2.5426 | 35.27 | 2 | 369.5 | 12.0 | 61.8 | 16.7 |
| −1 2 4 | 2.5150 | 35.67 | 2 | 141.2 | 1.7 | 22.5 | 2.2 |
| 1 2 6 | 2.4994 | 35.90 | 2 | 349.4 | 10.3 | 54.0 | 12.4 |
| 1 3 1 | 2.4913 | 36.02 | 2 | 146.1 | 1.8 | 26.3 | 2.9 |
| 1 3 2 | 2.4837 | 36.14 | 2 | 409.2 | 13.9 | 59.6 | 14.8 |
| 0 3 −2 | 2.4651 | 36.42 | 2 | 178.3 | 2.6 | 27.2 | 3.1 |
| 1 3 3 | 2.4398 | 36.81 | 2 | 223.9 | 4.0 | 38.3 | 5.9 |
| 1 −2 3 | 2.3960 | 37.51 | 2 | 211.9 | 3.4 | 40.6 | 6.4 |
| 1 0 7 | 2.3796 | 37.77 | 2 | 156.7 | 1.9 | 26.8 | 2.8 |
| 1 2 −5 | 2.3658 | 38.00 | 2 | 273.2 | 5.6 | 40.2 | 6.2 |
| −1 1 7 | 2.3389 | 38.46 | 2 | 328.7 | 7.8 | 49.6 | 9.2 |
| 0 3 −3 | 2.3346 | 38.53 | 2 | 166.8 | 2.0 | 23.9 | 2.1 |
| 1 −1 6 | 2.3326 | 38.57 | 2 | 297.1 | 6.4 | 48.1 | 8.6 |
| 0 2 8 | 2.3309 | 38.60 | 2 | 141.9 | 1.5 | 27.8 | 2.9 |
| 1 2 7 | 2.3077 | 39.00 | 2 | 342.2 | 8.2 | 47.9 | 8.4 |
| 0 3 6 | 2.2965 | 39.20 | 2 | 266.9 | 5.0 | 38.7 | 5.4 |
| 0 1 9 | 2.2698 | 39.68 | 2 | 235.8 | 3.8 | 33.6 | 4.0 |
| −1 2 6 | 2.2497 | 40.05 | 2 | 135.8 | 1.2 | 25.7 | 2.3 |
| 1 3 −3 | 2.2025 | 40.94 | 2 | 154.2 | 1.5 | 27.4 | 2.5 |
| 1 2 −6 | 2.1835 | 41.31 | 2 | 494.1 | 15.1 | 75.0 | 18.5 |
| 2 1 0 | 2.1668 | 41.65 | 2 | 250.5 | 3.8 | 45.2 | 6.6 |
| 1 0 8 | 2.1635 | 41.71 | 2 | 174.6 | 1.8 | 35.7 | 4.1 |
| 2 1 1 | 2.1626 | 41.73 | 2 | 267.2 | 4.3 | 40.5 | 5.3 |
| 0 2 −7 | 2.1619 | 41.75 | 2 | 116.8 | 0.8 | 25.1 | 2.0 |
| 0 3 7 | 2.1577 | 41.83 | 2 | 238.8 | 3.4 | 42.3 | 5.7 |
| −1 1 8 | 2.1467 | 42.06 | 2 | 141.3 | 1.2 | 25.1 | 2.0 |
| 2 1 −1 | 2.1465 | 42.06 | 2 | 301.2 | 5.4 | 49.9 | 7.9 |
| 2 0 0 | 2.1425 | 42.14 | 2 | 176.2 | 1.8 | 26.8 | 2.3 |
| 1 2 8 | 2.1302 | 42.40 | 2 | 230.3 | 3.1 | 31.3 | 3.1 |
| 2 0 1 | 2.1276 | 42.45 | 2 | 170.4 | 1.7 | 27.4 | 2.3 |
| 1 −2 5 | 2.1183 | 42.65 | 2 | 203.3 | 2.4 | 27.2 | 2.3 |
| −1 2 7 | 2.1097 | 42.83 | 2 | 249.8 | 3.6 | 34.1 | 3.6 |
| 2 0 −2 | 2.1015 | 43.01 | 2 | 112.9 | 0.7 | 26.0 | 2.1 |
| 1 −3 0 | 2.1000 | 43.04 | 2 | 198.1 | 2.2 | 22.1 | 1.5 |
| 1 1 −8 | 2.0763 | 43.55 | 2 | 339.0 | 6.3 | 59.7 | 10.7 |
| 0 3 −5 | 2.0585 | 43.95 | 2 | 201.9 | 2.2 | 34.5 | 3.5 |
| 2 0 −3 | 2.0495 | 44.15 | 2 | 315.2 | 5.3 | 49.5 | 7.1 |
| 2 1 −3 | 2.0418 | 44.33 | 2 | 194.3 | 2.0 | 24.4 | 1.7 |
| 2 2 2 | 2.0341 | 44.50 | 2 | 168.9 | 1.5 | 29.4 | 2.5 |
| 0 4 2 | 2.0267 | 44.68 | 2 | 276.0 | 4.0 | 40.2 | 4.6 |
| 0 4 1 | 2.0203 | 44.83 | 2 | 184.4 | 1.8 | 29.0 | 2.4 |
| 1 2 −7 | 2.0174 | 44.89 | 2 | 174.9 | 1.6 | 30.9 | 2.7 |
| −1 3 5 | 1.9875 | 45.61 | 2 | 326.8 | 5.3 | 58.1 | 9.3 |
| 2 −1 0 | 1.9836 | 45.70 | 2 | 211.2 | 2.2 | 38.0 | 4.0 |
| 1 −2 6 | 1.9820 | 45.74 | 2 | 186.3 | 1.7 | 28.7 | 2.3 |
| 1 0 9 | 1.9780 | 45.84 | 2 | 225.0 | 2.5 | 32.8 | 2.9 |
| 2 0 4 | 1.9631 | 46.21 | 2 | 202.3 | 2.0 | 34.7 | 3.3 |
| 0 2 10 | 1.9487 | 46.57 | 2 | 400.8 | 7.6 | 64.3 | 11.0 |
| 1 4 4 | 1.9259 | 47.15 | 2 | 200.6 | 1.9 | 34.2 | 3.0 |
| 2 −1 2 | 1.9259 | 47.15 | 2 | 208.3 | 2.0 | 32.5 | 2.8 |
| −1 3 6 | 1.9135 | 47.48 | 2 | 243.1 | 2.7 | 35.0 | 3.2 |
| 0 1 −10 | 1.8803 | 48.37 | 2 | 412.9 | 7.4 | 68.3 | 11.6 |
| 1 4 5 | 1.8796 | 48.39 | 2 | 296.6 | 3.8 | 48.5 | 5.9 |
| 2 −1 3 | 1.8742 | 48.54 | 2 | 351.3 | 5.3 | 50.1 | 6.2 |
| 1 −2 7 | 1.8533 | 49.12 | 2 | 219.6 | 2.0 | 33.2 | 2.7 |
| 2 1 6 | 1.8522 | 49.15 | 2 | 158.8 | 1.1 | 29.4 | 2.1 |
| 2 2 −4 | 1.8441 | 49.38 | 2 | 193.9 | 1.6 | 36.8 | 3.3 |
| 0 4 −3 | 1.8253 | 49.92 | 2 | 286.1 | 3.3 | 51.1 | 6.2 |
| −2 1 5 | 1.8220 | 50.02 | 2 | 241.3 | 2.3 | 42.3 | 4.2 |
| 2 3 −1 | 1.8076 | 50.45 | 2 | 240.8 | 2.3 | 34.1 | 2.7 |
| 0 2 11 | 1.7951 | 50.82 | 2 | 266.0 | 2.7 | 44.1 | 4.5 |
| −2 2 1 | 1.7698 | 51.60 | 2 | 185.7 | 1.3 | 38.7 | 3.4 |
| 2 3 −2 | 1.7693 | 51.62 | 2 | 292.2 | 3.2 | 46.9 | 4.9 |
| 2 2 −5 | 1.7679 | 51.66 | 2 | 165.7 | 1.0 | 35.4 | 2.8 |
| −2 2 2 | 1.7635 | 51.80 | 2 | 191.2 | 1.4 | 34.4 | 2.6 |
| 0 4 −4 | 1.7510 | 52.20 | 2 | 316.7 | 3.7 | 41.3 | 3.8 |
| 2 2 7 | 1.7336 | 52.76 | 2 | 224.8 | 1.8 | 45.4 | 4.5 |
| 2 0 −7 | 1.7314 | 52.83 | 2 | 206.5 | 1.5 | 31.7 | 2.2 |
| 0 4 8 | 1.7224 | 53.13 | 2 | 328.8 | 3.8 | 48.3 | 5.0 |
| 2 3 −3 | 1.7207 | 53.19 | 2 | 283.6 | 2.8 | 51.3 | 5.6 |
| −1 4 1 | 1.7142 | 53.41 | 2 | 184.4 | 1.2 | 37.2 | 2.9 |
| 0 0 12 | 1.6839 | 54.45 | 2 | 400.6 | 5.3 | 70.5 | 10.2 |
| 2 2 8 | 1.6538 | 55.52 | 2 | 203.5 | 1.3 | 35.0 | 2.4 |
| 2 0 −8 | 1.6446 | 55.86 | 2 | 181.4 | 1.0 | 37.4 | 2.8 |
| 0 4 9 | 1.6443 | 55.87 | 2 | 340.9 | 3.6 | 57.1 | 6.4 |
| 2 4 2 | 1.6218 | 56.72 | 2 | 204.1 | 1.3 | 33.4 | 2.1 |
| 1 5 1 | 1.6064 | 57.31 | 2 | 219.5 | 1.4 | 37.8 | 2.7 |
| 2 −1 7 | 1.5932 | 57.83 | 2 | 177.5 | 0.9 | 33.6 | 2.1 |
| 1 −3 7 | 1.5900 | 57.95 | 2 | 211.7 | 1.3 | 43.9 | 3.6 |
| 1 5 0 | 1.5893 | 57.98 | 2 | 208.8 | 1.3 | 34.9 | 2.3 |
| 0 5 −1 | 1.5686 | 58.82 | 2 | 196.4 | 1.1 | 36.6 | 2.4 |
| −2 2 7 | 1.5684 | 58.83 | 2 | 174.7 | 0.8 | 36.7 | 2.5 |
| 2 4 5 | 1.5678 | 58.85 | 2 | 176.5 | 0.9 | 33.9 | 2.1 |
| −2 3 3 | 1.5407 | 59.99 | 2 | 154.5 | 0.6 | 34.3 | 2.1 |
| 2 0 9 | 1.5399 | 60.03 | 2 | 228.7 | 1.4 | 39.8 | 2.8 |
| 1 4 −7 | 1.4994 | 61.83 | 2 | 201.9 | 1.0 | 42.4 | 3.0 |
| −1 5 3 | 1.4336 | 65.00 | 2 | 217.8 | 1.1 | 39.2 | 2.4 |
| 3 1 −3 | 1.4128 | 66.08 | 2 | 207.7 | 0.9 | 37.0 | 2.1 |
| 0 3 −11 | 1.3988 | 66.83 | 2 | 185.4 | 0.7 | 38.3 | 2.2 |
| 1 6 3 | 1.3590 | 69.05 | 2 | 284.6 | 1.6 | 47.8 | 3.3 |
| −2 4 1 | 1.3551 | 69.28 | 2 | 235.9 | 1.1 | 39.1 | 2.2 |
| −1 2 14 | 1.3466 | 69.78 | 2 | 233.7 | 1.0 | 42.1 | 2.5 |
| 3 −1 2 | 1.3450 | 69.88 | 2 | 190.9 | 0.7 | 40.3 | 2.3 |

## Limits

As a test, six supercells were drawn from the harmonic phonons' own distribution of displacements, with zero-point motion. This is the rms force that the harmonic constants miss in them, as a share of the whole, at the first of 100, 300 and 600 K where it passes 40%. The test's supercell is smaller than the phonons', and has harmonic constants of its own. A large share need not shift an element's mean frequency much.

| T (K) | All atoms of S514 | Cu | Sr | I | Au | Hg |
| --- | --- | --- | --- | --- | --- | --- |
| 300 | 77% | 56% | 40% | 76% | 89% | 50% |

Texture, absorption, anomalous scattering and diffuse scattering are left out. No thermal expansion could be calculated for S514, so its cell is the static one, and a warm sample's lines would shift. Neutrons are strongly absorbed by natural Hg, and that absorption is left out. In S514 77% of the rms force at 300 K isn't harmonic, so its values at that temperature and above are rough. No separate long-range electric term is added to the phonons, so the splitting of longitudinal from transverse optical modes is missing at Γ and rough near it.
